# Adsorption of small molecules: MnSnOF6, polymorph S3

The nominal charges in MnSnOF6 are Mn +4, Sn +4, O -2 and F -1.

## Set-up

The slabs are cut from polymorph S3, as DFT relaxed it. Its indices are those of the surface energies.

The adsorption energy is E = E_both − E_slab − E_molecule, which is negative where the molecule binds. It bears on how the crystal takes to air, and on its use as a sensor or a catalyst.

The face is (110), on its best cut. It is the upper side of the (110) slab, whose other side differs and isn't searched. It is in a slab of 108 atoms whose surface cell is 11.09 by 9.59 Å at 90.5°, with one molecule in it. The sites are searched in PET-MAD, an open machine-learned potential trained on r²SCAN, with the D3 dispersion correction added. D3 alone treats Mn as Cu. In each try the molecule is turned at random, lowered at a random place until it touches, and relaxed together with 6 of the slab's atoms. Those over 4 Å under the top are held. So are the magnetic atoms and their nearest neighbours, out to 1.15 times each one's shortest distance, where PET-OMat had relaxed them, since PET-MAD has no spin. Any binding to them is therefore unsure, in either direction. Water is also started split, as OH and H. A molecule counts as split if its own bonds have changed. After each try the molecule is taken away and the face relaxed again. If that lies over 0.05 eV under the clean face, the molecule has also set off a change of the face, and E_slab is the changed face's energy. A try doesn't count if it gains over 6 eV, if it only swaps an H with the slab, or if the molecule or a piece of it ends over 4.5 Å from the slab.

## The search

PET-MAD returned −598.8880 eV for the clean slab, and the following for the molecules alone.

| Molecule | Energy (eV) | Bonds (Å) |
| --- | --- | --- |
| H₂O | −15.3019 | O–H 0.96, O–H 0.96 |
| CO₂ | −24.7570 | C–O 1.16, C–O 1.16 |
| CO | −16.0395 | O–C 1.13 |
| NH₃ | −20.7768 | N–H 1.01, N–H 1.01, N–H 1.01 |

### H₂O

The contacts are the shortest distance from each of the molecule's elements to the slab, and name the molecule's atom first. The height is its mean above the face's outermost atom.

| Started | Ended | Energy (eV) | E_slab (eV) | Adsorption energy (eV) | Its bonds (Å) | Closest contacts (Å) | Height (Å) | Face's largest move (Å) | Counts |
| --- | --- | --- | --- | --- | --- | --- | --- | --- | --- |
| whole | whole | −615.5407 | −598.8880 | −1.351 | O–H 0.97, O–H 0.97 | O–Mn 1.98, H–F 2.26 | 0.03 | 0.03 | yes |
| whole | whole | −615.5399 | −598.8880 | −1.350 | O–H 0.97, O–H 0.97 | O–Mn 1.98, H–F 2.17 | 0.02 | 0.04 | yes |
| split | whole | −615.5397 | −598.8880 | −1.350 | O–H 0.97, O–H 0.97 | O–Mn 1.98, H–F 2.15 | 0.02 | 0.03 | yes |
| whole | whole | −615.5378 | −598.8880 | −1.348 | O–H 0.97, O–H 0.97 | O–Mn 1.98, H–F 2.08 | 0.03 | 0.03 | yes |
| whole | whole | −615.5340 | −598.8880 | −1.344 | O–H 0.97, O–H 0.97 | O–Mn 1.98, H–F 2.01 | 0.05 | 0.04 | yes |
| split | whole | −615.5331 | −598.8880 | −1.343 | O–H 0.96, O–H 0.97 | O–Mn 1.98, H–F 2.01 | 0.05 | 0.03 | yes |
| whole | whole | −615.4734 | −598.8880 | −1.283 | O–H 0.97, O–H 0.97 | O–Mn 1.97, H–F 2.18 | 0.12 | 0.01 | yes |
| whole | whole | −614.9488 | −598.8880 | −0.759 | O–H 0.96, O–H 0.97 | H–F 1.63, O–F 2.34 | −0.73 | 0.18 | yes |
| whole | whole | −614.9488 | −598.8880 | −0.759 | O–H 0.96, O–H 0.97 | H–F 1.64, O–F 2.34 | −0.73 | 0.18 | yes |
| whole | whole | −614.9487 | −598.8880 | −0.759 | O–H 0.96, O–H 0.97 | H–F 1.64, O–F 2.33 | −0.74 | 0.18 | yes |
| split | whole | −614.4610 | −598.8880 | −0.271 | O–H 0.96, O–H 0.96 | H–F 2.18, O–F 2.95 | 0.96 | 0.05 | yes |
| whole | whole | −614.4586 | −598.8880 | −0.269 | O–H 0.96, O–H 0.97 | H–F 1.82, O–O 2.65 | 0.91 | 0.04 | yes |
| whole | whole | −614.4489 | −598.8880 | −0.259 | O–H 0.96, O–H 0.96 | H–F 1.99, O–F 2.91 | 0.98 | 0.02 | yes |
| split | whole | −614.4396 | −598.8880 | −0.250 | O–H 0.96, O–H 0.96 | H–F 1.98, O–F 2.89 | 1.06 | 0.05 | yes |
| whole | whole | −614.4199 | −598.8880 | −0.230 | O–H 0.96, O–H 0.96 | H–F 2.18, O–F 3.05 | 1.06 | 0.02 | yes |
| whole | whole | −614.3163 | −598.8880 | −0.126 | O–H 0.96, O–H 0.96 | H–O 5.61, O–O 6.44 | 5.14 | 0.01 | no: it left the face |
| whole | whole | −614.2428 | −598.8880 | −0.053 | O–H 0.96, O–H 0.96 | H–O 2.81, O–O 3.33 | 2.73 | 0.01 | yes |
| whole | whole | −614.2029 | −598.8880 | −0.013 | O–H 0.96, O–H 0.96 | H–O 2.64, O–O 3.19 | 2.62 | 0.02 | yes |
| split | split | −613.2937 | −598.8880 | 0.896 | O–H 0.97 | H–O 1.00, O–O 1.56 | 0.10 | 0.25 | yes |
| split | split | −612.5962 | −598.8880 | 1.594 | O–H 0.96 | H–O 1.00, O–Sn 2.13 | −0.59 | 0.25 | yes |
| split | split | −612.3346 | −598.8880 | 1.855 | O–H 0.97 | H–Mn 1.48, O–O 1.56 | 0.57 | 0.01 | yes |
| split | split | −611.7500 | −598.8880 | 2.440 | O–H 0.97 | H–F 0.94, O–O 1.57 | 0.02 | 0.19 | yes, though still falling |
| split | split | −611.6602 | −598.8880 | 2.530 | O–H 0.97 | H–Mn 1.45, O–O 1.55 | −0.22 | 0.03 | yes |
| split | split | −611.3636 | −598.8880 | 2.826 | O–H 0.98 | H–F 1.06, O–O 1.51 | −0.71 | 0.14 | yes |
| split | split | −611.3312 | −598.8880 | 2.859 | O–H 0.98 | H–F 1.01, O–O 1.49 | −0.72 | 0.32 | yes |
| split | split | −611.1425 | −598.8880 | 3.047 | O–H 0.97 | H–F 1.04, O–O 1.52 | −0.71 | 0.18 | yes |
| split | split | −610.9568 | −598.8880 | 3.233 | O–H 0.98 | H–F 1.13, O–O 1.51 | −0.75 | 0.20 | yes, though still falling |
| split | split | −609.6388 | −598.8880 | 4.551 | O–H 0.99 | H–F 0.96, O–F 2.45 | −0.64 | 0.16 | yes, though still falling |

### CO₂

| Started | Ended | Energy (eV) | E_slab (eV) | Adsorption energy (eV) | Its bonds (Å) | Closest contacts (Å) | Height (Å) | Face's largest move (Å) | Counts |
| --- | --- | --- | --- | --- | --- | --- | --- | --- | --- |
| whole | whole | −624.4492 | −598.8880 | −0.804 | C–O 1.15, C–O 1.17 | O–Mn 2.08, C–F 2.72 | 0.55 | 0.02 | yes |
| whole | whole | −624.4487 | −598.8880 | −0.804 | C–O 1.15, C–O 1.17 | O–Mn 2.07, C–F 2.60 | 0.52 | 0.02 | yes |
| whole | whole | −624.4364 | −598.8880 | −0.791 | C–O 1.15, C–O 1.17 | O–Mn 2.06, C–F 2.69 | 0.69 | 0.02 | yes |
| whole | whole | −624.3903 | −598.8880 | −0.745 | C–O 1.15, C–O 1.17 | O–Mn 2.05, C–F 2.79 | 0.89 | 0.02 | yes |
| whole | whole | −623.9824 | −598.8880 | −0.337 | C–O 1.16, C–O 1.16 | C–F 2.68, O–F 2.70 | 0.84 | 0.02 | yes |
| whole | whole | −623.9822 | −598.8880 | −0.337 | C–O 1.16, C–O 1.16 | C–F 2.67, O–F 2.70 | 0.86 | 0.02 | yes |
| whole | whole | −623.9811 | −598.8880 | −0.336 | C–O 1.16, C–O 1.16 | C–F 2.69, O–F 2.69 | 0.83 | 0.02 | yes |
| whole | whole | −623.9712 | −598.8880 | −0.326 | C–O 1.16, C–O 1.16 | O–F 2.99, C–F 3.02 | 1.20 | 0.02 | yes |
| whole | whole | −623.9683 | −598.8880 | −0.323 | C–O 1.16, C–O 1.16 | C–F 2.70, O–F 2.73 | 0.85 | 0.02 | yes |
| whole | whole | −623.9106 | −598.8880 | −0.266 | C–O 1.16, C–O 1.16 | O–F 3.05, C–F 3.29 | 1.28 | 0.03 | yes |
| whole | whole | −623.8792 | −598.8880 | −0.234 | C–O 1.16, C–O 1.16 | O–F 2.88, C–F 3.17 | 1.43 | 0.03 | yes |
| whole | whole | −623.8625 | −598.8880 | −0.217 | C–O 1.16, C–O 1.16 | C–O 2.81, O–O 2.92 | 1.57 | 0.04 | yes, though still falling |
| whole | whole | −623.7979 | −598.8880 | −0.153 | C–O 1.16, C–O 1.16 | C–O 2.97, O–O 3.09 | 2.83 | 0.03 | yes |
| whole | whole | −623.7928 | −598.8880 | −0.148 | C–O 1.16, C–O 1.16 | C–O 2.86, O–O 2.94 | 2.59 | 0.02 | yes |

### CO

| Started | Ended | Energy (eV) | E_slab (eV) | Adsorption energy (eV) | Its bonds (Å) | Closest contacts (Å) | Height (Å) | Face's largest move (Å) | Counts |
| --- | --- | --- | --- | --- | --- | --- | --- | --- | --- |
| whole | whole | −616.6126 | −598.8880 | −1.685 | O–C 1.14 | C–Mn 1.78, O–Mn 2.92 | 0.29 | 0.03 | yes |
| whole | whole | −616.6125 | −598.8880 | −1.685 | O–C 1.14 | C–Mn 1.78, O–Mn 2.92 | 0.29 | 0.03 | yes |
| whole | whole | −615.4207 | −598.8880 | −0.493 | O–C 1.14 | O–Mn 1.98, C–Mn 3.10 | 0.45 | 0.02 | yes |
| whole | whole | −615.4204 | −598.8880 | −0.493 | O–C 1.14 | O–Mn 1.98, C–Mn 3.10 | 0.45 | 0.02 | yes |
| whole | whole | −615.3426 | −598.8880 | −0.415 | O–C 1.13 | C–F 2.55, O–F 3.08 | 0.74 | 0.05 | yes, though still falling |
| whole | whole | −615.1140 | −598.8880 | −0.187 | O–C 1.13 | C–F 2.71, O–O 2.99 | 0.64 | 0.02 | yes |
| whole | whole | −615.1000 | −598.8880 | −0.172 | O–C 1.13 | O–F 2.99, C–F 3.40 | 1.15 | 0.02 | yes |
| whole | whole | −615.0879 | −598.8880 | −0.160 | O–C 1.13 | O–F 2.78, C–F 2.89 | 0.64 | 0.01 | yes |
| whole | whole | −615.0790 | −598.8880 | −0.152 | O–C 1.13 | O–F 2.97, C–F 3.20 | 1.40 | 0.02 | yes |
| whole | whole | −615.0737 | −598.8880 | −0.146 | O–C 1.13 | C–F 3.03, O–F 3.29 | 1.23 | 0.02 | yes |
| whole | whole | −615.0574 | −598.8880 | −0.130 | O–C 1.13 | C–F 2.92, O–F 3.05 | 1.30 | 0.01 | yes |
| whole | whole | −615.0300 | −598.8880 | −0.103 | O–C 1.13 | C–F 2.82, O–F 3.00 | 1.32 | 0.02 | yes |
| whole | whole | −614.9333 | −598.8880 | −0.006 | O–C 1.13 | O–O 3.01, C–O 3.09 | 2.79 | 0.03 | yes |
| whole | whole | −614.9100 | −598.8880 | 0.017 | O–C 1.13 | C–O 3.16, O–O 3.68 | 3.01 | 0.02 | yes |

### NH₃

| Started | Ended | Energy (eV) | E_slab (eV) | Adsorption energy (eV) | Its bonds (Å) | Closest contacts (Å) | Height (Å) | Face's largest move (Å) | Counts |
| --- | --- | --- | --- | --- | --- | --- | --- | --- | --- |
| whole | whole | −621.6110 | −598.8880 | −1.946 | N–H 1.01, N–H 1.01, N–H 1.01 | N–Mn 1.97, H–F 2.32 | 0.15 | 0.02 | yes |
| whole | whole | −621.6109 | −598.8880 | −1.946 | N–H 1.01, N–H 1.01, N–H 1.01 | N–Mn 1.97, H–F 2.29 | 0.15 | 0.03 | yes |
| whole | whole | −621.6074 | −598.8880 | −1.943 | N–H 1.01, N–H 1.01, N–H 1.01 | N–Mn 1.97, H–F 2.27 | 0.16 | 0.03 | yes |
| whole | whole | −620.4456 | −598.8880 | −0.781 | N–H 1.01, N–H 1.01, N–H 1.01 | H–F 1.78, N–F 2.35 | −0.56 | 0.23 | yes |
| whole | whole | −620.1672 | −598.8880 | −0.502 | N–H 1.01, N–H 1.01, N–H 1.01 | H–F 1.88, N–O 2.12 | 0.85 | 0.02 | yes |
| whole | whole | −620.1521 | −598.8880 | −0.487 | N–H 1.00, N–H 1.01, N–H 1.01 | H–F 1.78, N–O 2.14 | 1.06 | 0.03 | yes |
| whole | whole | −620.1380 | −598.8880 | −0.473 | N–H 1.00, N–H 1.01, N–H 1.01 | H–F 1.80, N–O 2.16 | 0.74 | 0.03 | yes |
| whole | whole | −620.1356 | −598.8880 | −0.471 | N–H 1.00, N–H 1.01, N–H 1.01 | H–F 1.83, N–O 2.16 | 0.70 | 0.02 | yes |
| whole | whole | −620.0911 | −598.8880 | −0.426 | N–H 1.00, N–H 1.00, N–H 1.01 | H–F 1.83, N–O 2.14 | 0.90 | 0.08 | yes |
| whole | whole | −619.9691 | −598.8880 | −0.304 | N–H 1.00, N–H 1.01, N–H 1.01 | H–F 2.04, N–O 2.21 | 0.86 | 0.02 | yes |
| whole | whole | −619.8649 | −598.8880 | −0.200 | N–H 1.01, N–H 1.01, N–H 1.01 | H–F 2.49, N–F 3.44 | 1.18 | 0.03 | yes |
| whole | whole | −619.8457 | −598.8880 | −0.181 | N–H 1.01, N–H 1.01, N–H 1.01 | H–F 2.21, N–F 3.21 | 1.42 | 0.03 | yes |
| whole | whole | −619.7254 | −598.8880 | −0.061 | N–H 1.01, N–H 1.01, N–H 1.01 | H–O 2.93, N–O 3.12 | 3.06 | 0.01 | yes |
| whole | whole | −619.6885 | −598.8880 | −0.024 | N–H 1.01, N–H 1.01, N–H 1.01 | H–O 2.73, N–O 3.27 | 3.18 | 0.03 | yes, though still falling |

For the most strongly bound try, NH₃, E = −621.6110 − (−598.8880) − (−20.7768) = −1.946 eV. The whole search took 11 minutes on a machine with 60 CPU cores.

## Result

| Molecule | PET-MAD (eV) | Closest contacts (Å) |
| --- | --- | --- |
| NH₃ | −1.95 | N–Mn 1.97, H–F 2.32 |
| CO | −1.69 | C–Mn 1.78, O–Mn 2.92 |
| H₂O | −1.35 | O–Mn 1.98, H–F 2.26 |
| CO₂ | −0.80 | O–Mn 2.08, C–F 2.72 |
| H₂O, split | 0.90 | H–O 1.00, O–O 1.56 |

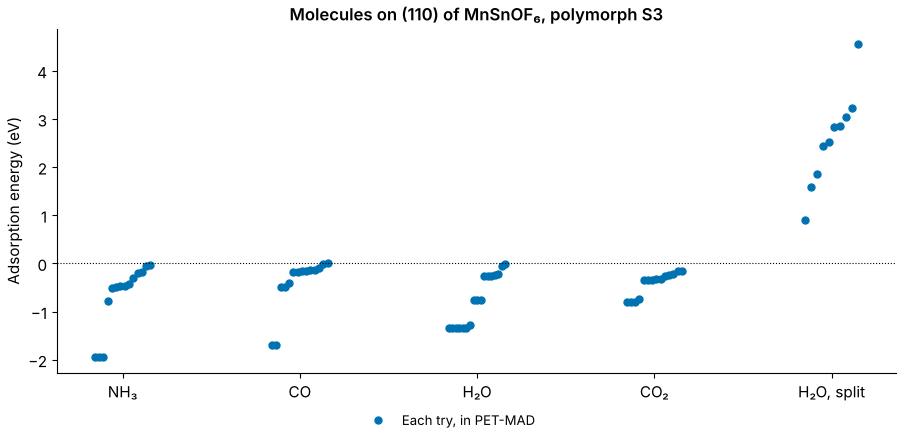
The adsorption energy at the end of each try that counts. Below zero the molecule is bound.

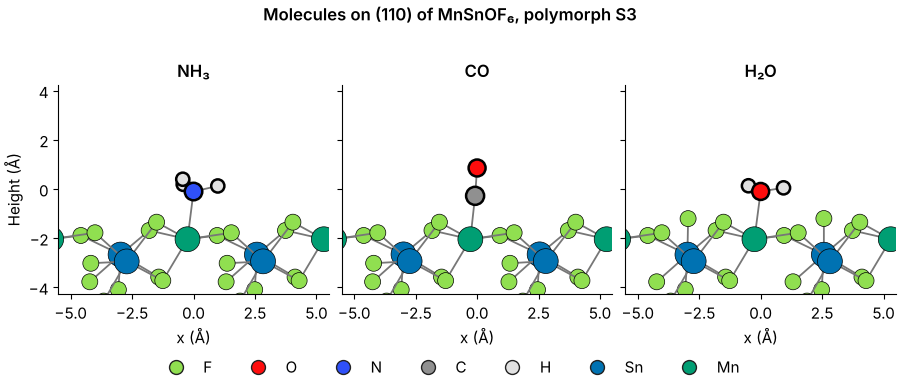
The geometries of the most strongly bound molecules in PET-MAD, seen along y, with a slice of the slab 7.2 Å deep. The molecule's atoms have heavy outlines and are drawn in front, and heights are from the face's outermost atom, which can lie outside the slice.

## Limits

These are static energies at 0 K for one molecule in each cell, with no zero-point energy or entropy. No barrier to splitting was calculated, and a search from random starts can miss the lowest site. Molecules with a spin, such as O₂, were left out, as PET-MAD has none. CO₂ was only started straight, and its lowest try stayed nearly so. Bent and bonded to the face, it might bind far more strongly. No try has a value in DFT, so these have no error bar.

## Warnings and later runs

These are from the report's output for this calculation, and apply here too.

PET-MAD usually overbinds CO₂. On other faces, DFT bound it more weakly in 95% of 257 checks, by a median of 0.15 eV, or 28%.
